# The search for the structures of Cs5NaSb2O8

The nominal charges in Cs5NaSb2O8 are Cs +1, Na +1, Sb +5 and O -2. A search relaxed 31139 starts, in cells of up to 64 atoms, and found 2295 distinct states, numbered from the lowest. These energies come from a learned interatomic potential, not from DFT, and are for static structures at zero pressure. They are in meV per atom above the lowest state. A structure is given by its space group, its conventional cell in Å and degrees, and one atom of each site, with its Wyckoff position and fractional coordinates. Wave vectors and meshes refer to the primitive cell that was calculated, which isn't always the one printed. An atom's neighbours are those within 1.2 times the distance of its nearest, with each distance scaled by the two atoms' covalent radii, and any within the sum of those radii.

## The course of the search

Of the states, 18 lie within 5 meV/atom of the lowest, 79 within 10, 784 within 25, 1302 within 50 and 1798 within 100. After the first search, 3 more lineages each began from starts of their own, and then all were merged. Before the merger the first search ended at +2.3 meV/atom, and the others at 0.0, 0.0 and 0.0. Of the single starts from known types or random cells, 4 relaxed straight to the lowest state, or were merged with one that did; a search can also get there by changing other states. Within 50 meV/atom of it, starts reached 1298 states, 891 of them only once and 129 twice. By the Chao1 estimate about 3050 more in that range were missed.

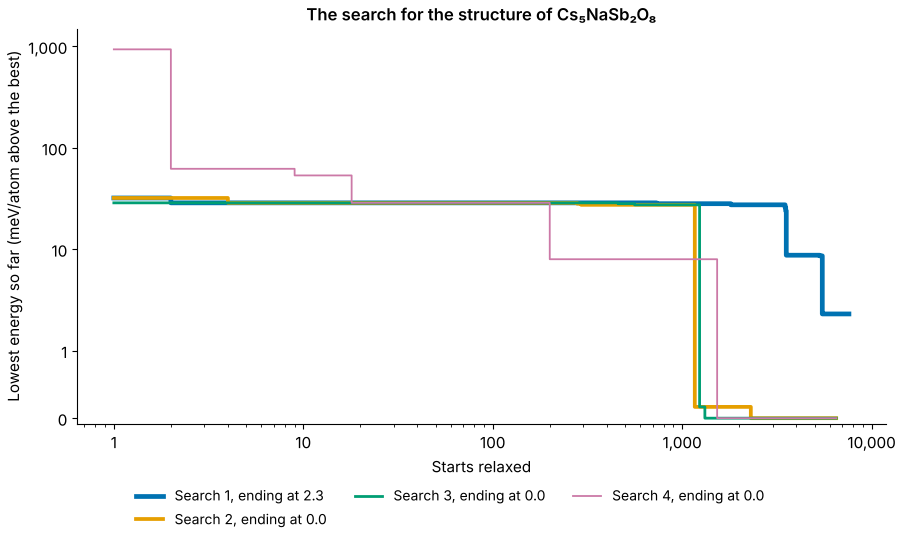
The lowest energy against the number of starts in 4 independent searches, which ended at 2.3, 0.0, 0.0 and 0.0 meV/atom above the lowest state. They were then merged, and 3,960 more starts, not shown, found nothing lower. The energy axis is linear up to 1 meV/atom and logarithmic above.

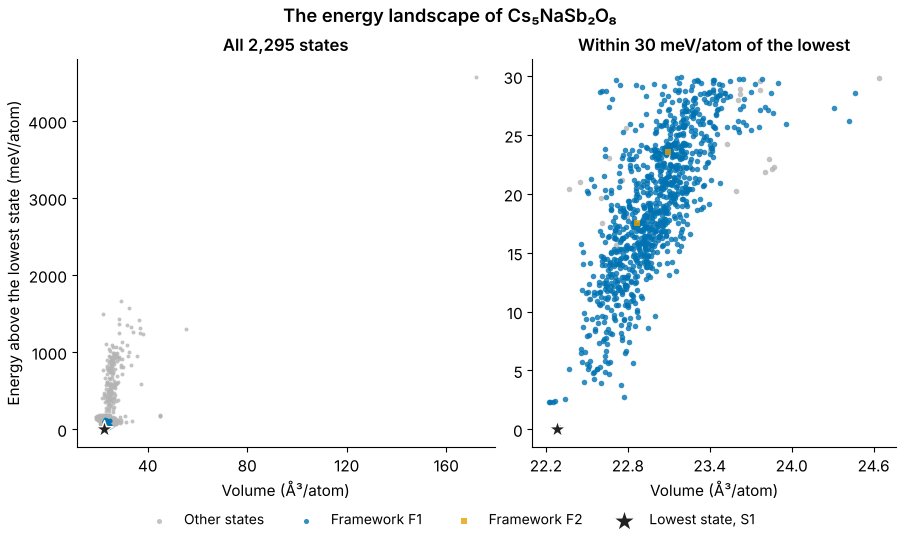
The energy and volume of the 2,295 states that the search relaxed fully, of which 967 lie within 30 meV/atom of the lowest. The lowest, S1, has space group P1 and 22.28 Å³/atom. Only the lower starts were followed to the end, so high states are under-counted. A framework's colour marks any state that loosely matches its geometry, in a cell of any size.

## The low-lying structures

S1, with 32 atoms in the cell that was calculated:
P1; a 8.774, b 8.776, c 9.260, α 91.0, β 90.8, γ 90.3
Cs 0.006 0.004 0.002
Cs 0.997 0.507 0.500
Cs 0.508 0.998 0.500
Cs 0.003 0.493 0.000
Cs 0.994 0.995 0.498
Cs 0.491 0.002 0.000
Cs 0.703 0.703 0.235
Cs 0.297 0.297 0.265
Cs 0.705 0.295 0.751
Cs 0.295 0.705 0.749
Na 0.488 0.490 0.997
Na 0.512 0.510 0.503
Sb 0.243 0.757 0.250
Sb 0.757 0.243 0.250
Sb 0.243 0.242 0.751
Sb 0.757 0.757 0.749
O 0.968 0.725 0.766
O 0.032 0.275 0.734
O 0.670 0.327 0.418
O 0.330 0.674 0.082
O 0.275 0.032 0.734
O 0.969 0.275 0.253
O 0.275 0.969 0.257
O 0.652 0.651 0.890
O 0.690 0.691 0.564
O 0.310 0.310 0.935
O 0.670 0.334 0.087
O 0.330 0.666 0.413
O 0.725 0.968 0.767
O 0.349 0.348 0.609
O 0.725 0.032 0.243
O 0.031 0.725 0.246
Cs has 4 to 9 O at 2.88–3.83 Å (uncounted ones from 3.50); Na has 4 O at 2.26–2.28 Å; Sb has 4 O at 1.88 Å.
Volume 22.28 Å³/atom. Energy 0.0 meV/atom.
By those neighbours, the Cs polyhedra share corners, edges and faces with one another and form a three-dimensional network; no two Na share an anion; no two Sb share an anion. All the bonds between cations and anions together form a three-dimensional network.

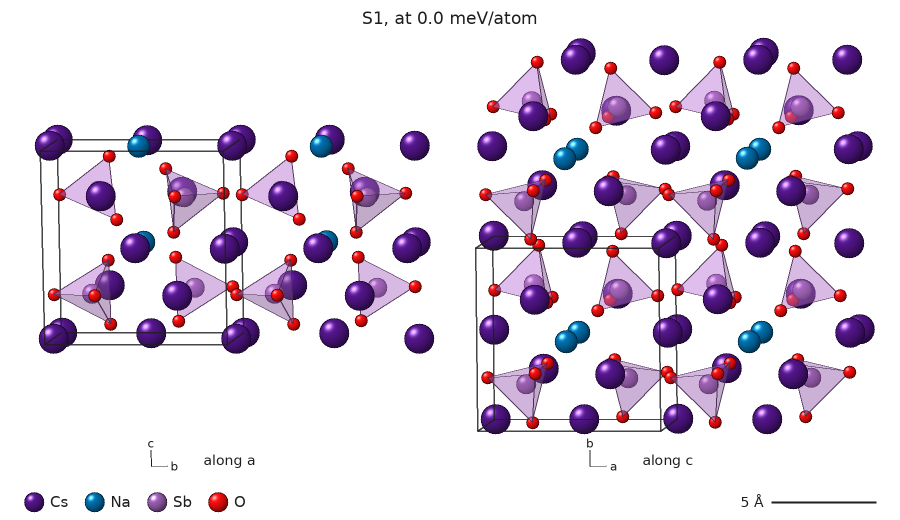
S1, at 0.0 meV/atom, seen along a (left) and along c (right), with its conventional cell outlined. Polyhedra are drawn round Sb, and the bonds of Cs and Na are left out.

S2, with 32 atoms in the cell that was calculated:
P-1; a 8.773, b 8.780, c 9.259, α 91.1, β 90.5, γ 90.2
Cs 2i 0.703 0.204 0.986
Cs 2i 0.704 0.795 0.506
Cs 2i 0.994 0.497 0.249
Cs 2i 0.490 0.501 0.750
Cs 2i 0.997 0.004 0.250
Na 2i 0.514 0.006 0.252
Sb 2i 0.243 0.257 0.000
Sb 2i 0.242 0.743 0.502
O 2i 0.969 0.775 0.999
O 2i 0.032 0.775 0.488
O 2i 0.724 0.532 0.989
O 2i 0.725 0.468 0.516
O 2i 0.688 0.189 0.316
O 2i 0.346 0.847 0.357
O 2i 0.676 0.821 0.173
O 2i 0.334 0.161 0.157
Cs has 5 to 9 O at 2.88–3.87 Å (uncounted ones from 3.63); Na has 4 O at 2.26–2.28 Å; Sb has 4 O at 1.88 Å.
Volume 22.28 Å³/atom. Energy 0.0 meV/atom.
By those neighbours, the Cs polyhedra share corners, edges and faces with one another and form a three-dimensional network; no two Na share an anion; no two Sb share an anion. All the bonds between cations and anions together form a three-dimensional network.

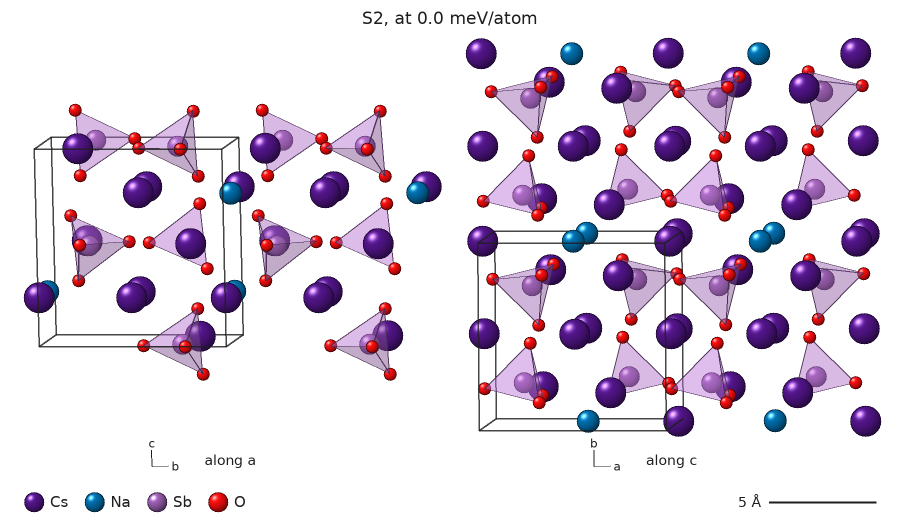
S2, at 0.0 meV/atom, seen along a (left) and along c (right), with its conventional cell outlined. Polyhedra are drawn round Sb, and the bonds of Cs and Na are left out.

S3, with 32 atoms in the cell that was calculated:
P-1; a 8.769, b 8.785, c 9.257, α 91.3, β 90.1, γ 90.1
Cs 2i 0.703 0.205 0.988
Cs 2i 0.704 0.795 0.510
Cs 2i 0.007 0.501 0.750
Cs 2i 0.997 0.001 0.250
Cs 2i 0.511 0.500 0.250
Na 2i 0.485 0.998 0.749
Sb 2i 0.757 0.257 0.499
Sb 2i 0.757 0.743 0.001
O 2i 0.275 0.468 0.014
O 2i 0.275 0.532 0.484
O 2i 0.318 0.184 0.821
O 2i 0.660 0.844 0.850
O 2i 0.315 0.813 0.682
O 2i 0.657 0.154 0.646
O 2i 0.969 0.775 0.994
O 2i 0.969 0.225 0.509
Cs has 5 to 9 O at 2.88–3.91 Å (uncounted ones from 3.50); Na has 4 O at 2.26–2.28 Å; Sb has 4 O at 1.88 Å.
Volume 22.28 Å³/atom. Energy 0.0 meV/atom.
By those neighbours, the Cs polyhedra share corners, edges and faces with one another and form a three-dimensional network; no two Na share an anion; no two Sb share an anion. All the bonds between cations and anions together form a three-dimensional network.

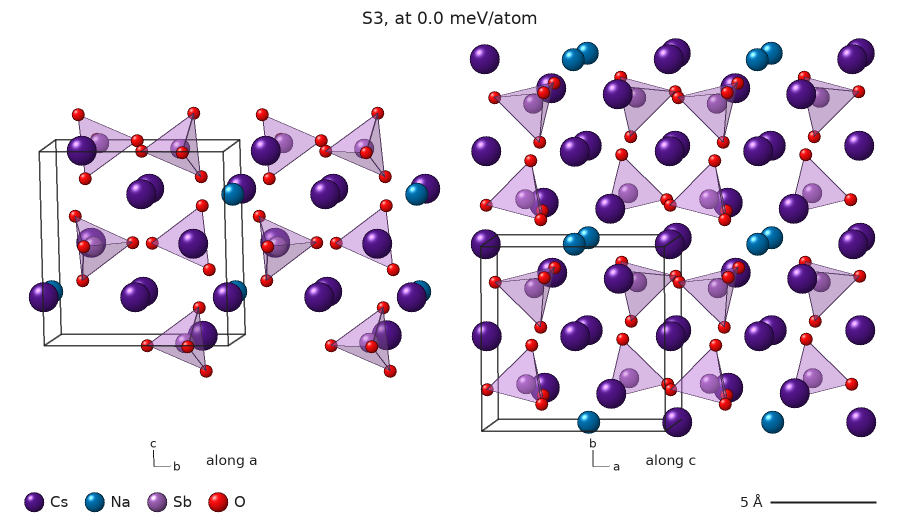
S3, at 0.0 meV/atom, seen along a (left) and along c (right), with its conventional cell outlined. Polyhedra are drawn round Sb, and the bonds of Cs and Na are left out.

S4, with 32 atoms in the cell that was calculated:
P42/mcm; a 8.771, b 8.771, c 9.269, α 90.0, β 90.0, γ 90.0
Cs 4j 0.703 0.703 0.500
Cs 2b 0.000 0.000 0.750
Cs 4e 0.500 0.000 0.250
Na 2d 0.500 0.500 0.750
Sb 4i 0.758 0.758 0.000
O 8n 0.970 0.274 0.500
O 8o 0.671 0.329 0.666
Cs has 4 or 8 O at 2.88–3.35 Å; Na has 4 O at 2.26 Å; Sb has 4 O at 1.88 Å.
Volume 22.29 Å³/atom. Energy +0.2 meV/atom.
By those neighbours, the Cs polyhedra share corners, edges and faces with one another and form a three-dimensional network; no two Na share an anion; no two Sb share an anion. All the bonds between cations and anions together form a three-dimensional network.

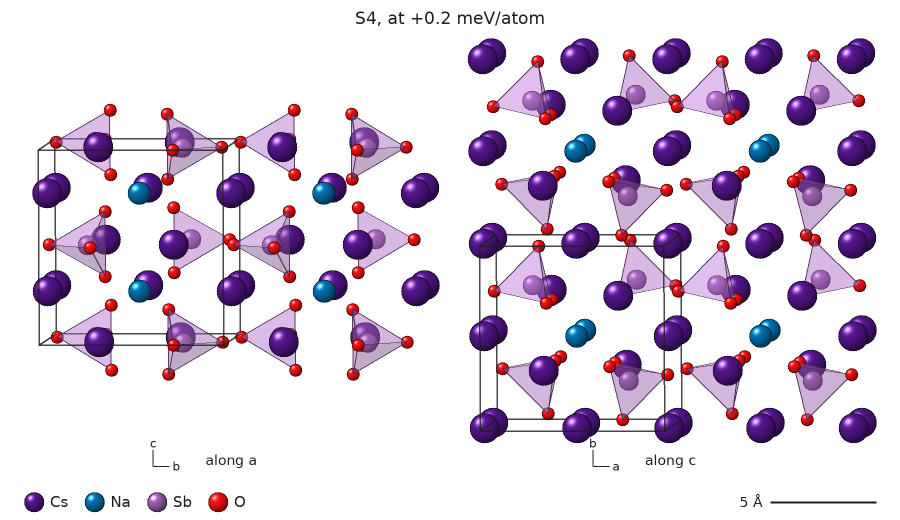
S4, at +0.2 meV/atom, seen along a (left) and along c (right), with its conventional cell outlined. Polyhedra are drawn round Sb, and the bonds of Cs and Na are left out.

S5, with 32 atoms in the cell that was calculated:
P1; a 8.745, b 9.226, c 10.759, α 113.9, β 114.0, γ 90.0
Cs 0.558 0.307 0.679
Cs 0.942 0.068 0.258
Cs 0.979 0.184 0.954
Cs 0.494 0.691 0.983
Cs 0.520 0.191 0.983
Cs 0.746 0.937 0.468
Cs 0.006 0.684 0.954
Cs 0.754 0.437 0.469
Cs 0.153 0.808 0.679
Cs 0.347 0.567 0.259
Na 0.230 0.438 0.469
Na 0.270 0.937 0.468
Sb 0.866 0.558 0.213
Sb 0.122 0.317 0.725
Sb 0.378 0.058 0.213
Sb 0.634 0.817 0.724
O 0.328 0.254 0.319
O 0.477 0.621 0.620
O 0.608 0.086 0.250
O 0.826 0.788 0.687
O 0.674 0.586 0.250
O 0.175 0.122 0.620
O 0.971 0.405 0.275
O 0.892 0.287 0.686
O 0.788 0.477 0.003
O 0.163 0.471 0.663
O 0.022 0.755 0.319
O 0.253 0.399 0.935
O 0.335 0.904 0.274
O 0.713 0.899 0.935
O 0.246 0.977 0.003
O 0.530 0.970 0.662
Cs has 5 to 8 O at 2.90–3.63 Å (uncounted ones from 3.48); Na has 4 O at 2.26–2.29 Å; Sb has 4 O at 1.88 Å.
Volume 22.22 Å³/atom. Energy +2.3 meV/atom.
By those neighbours, the Cs polyhedra share corners, edges and faces with one another and form a three-dimensional network; no two Na share an anion; no two Sb share an anion. All the bonds between cations and anions together form a three-dimensional network.

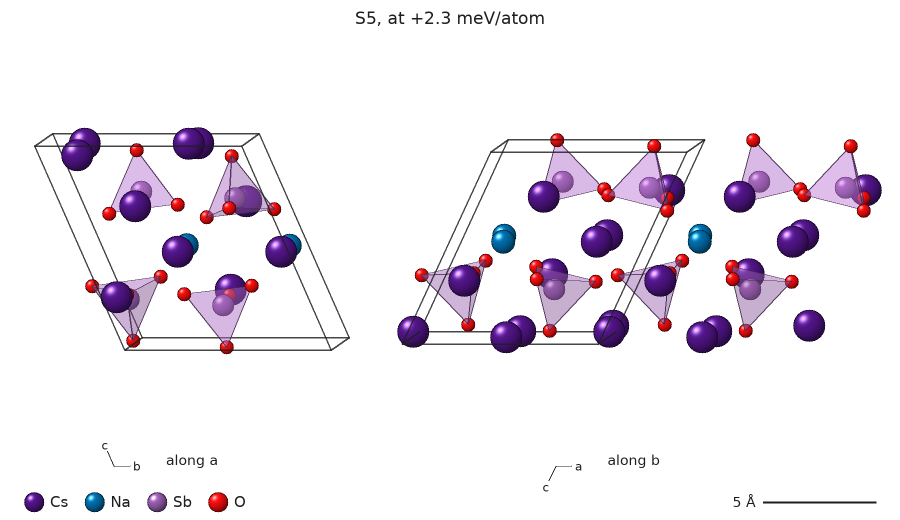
S5, at +2.3 meV/atom, seen along a (left) and along b (right), with its conventional cell outlined. Polyhedra are drawn round Sb, and the bonds of Cs and Na are left out.

S6, with 32 atoms in the cell that was calculated:
P-1; a 8.762, b 9.230, c 10.721, α 113.9, β 113.6, γ 90.5
Cs 2i 0.690 0.887 0.791
Cs 2i 0.268 0.004 0.512
Cs 2i 0.508 0.254 0.006
Cs 2i 0.245 0.503 0.514
Cs 2i 0.098 0.377 0.792
Na 2i 0.985 0.251 0.007
Sb 2i 0.873 0.131 0.257
Sb 2i 0.384 0.628 0.256
O 2i 0.089 0.710 0.800
O 2i 0.998 0.789 0.532
O 2i 0.356 0.907 0.784
O 2i 0.067 0.059 0.849
O 2i 0.423 0.392 0.781
O 2i 0.538 0.283 0.533
O 2i 0.733 0.231 0.815
O 2i 0.759 0.576 0.842
Cs has 5 to 8 O at 2.90–3.60 Å (uncounted ones from 3.60); Na has 4 O at 2.26–2.29 Å; Sb has 4 O at 1.87–1.88 Å.
Volume 22.23 Å³/atom. Energy +2.3 meV/atom.
By those neighbours, the Cs polyhedra share corners, edges and faces with one another and form a three-dimensional network; no two Na share an anion; no two Sb share an anion. All the bonds between cations and anions together form a three-dimensional network.

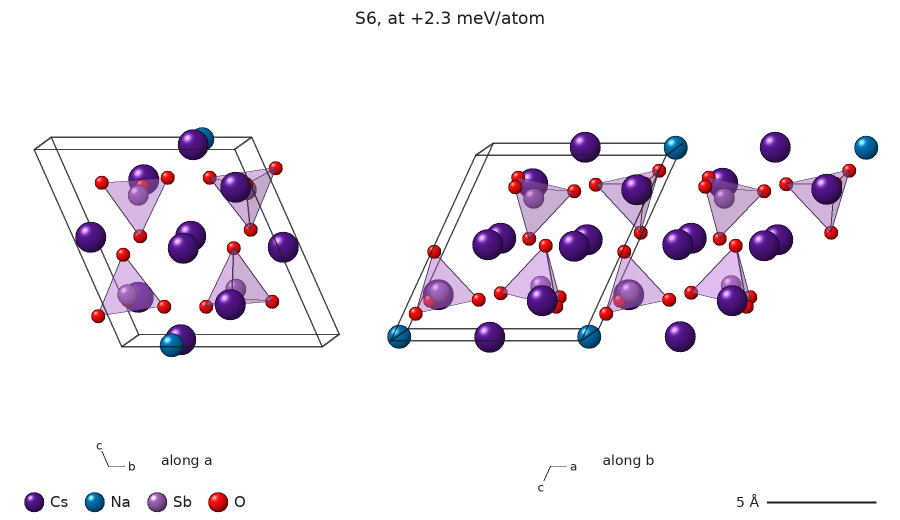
S6, at +2.3 meV/atom, seen along a (left) and along b (right), with its conventional cell outlined. Polyhedra are drawn round Sb, and the bonds of Cs and Na are left out.

S7, with 32 atoms in the cell that was calculated:
P-1; a 8.792, b 9.222, c 10.706, α 114.0, β 113.3, γ 91.0
Cs 2i 0.736 0.495 0.490
Cs 2i 0.247 0.003 0.513
Cs 2i 0.488 0.243 0.989
Cs 2i 0.313 0.604 0.208
Cs 2i 0.100 0.876 0.794
Na 2i 0.007 0.248 0.986
Sb 2i 0.125 0.367 0.742
Sb 2i 0.616 0.875 0.744
O 2i 0.646 0.587 0.214
O 2i 0.462 0.224 0.468
O 2i 0.941 0.447 0.154
O 2i 0.576 0.115 0.220
O 2i 0.998 0.286 0.530
O 2i 0.251 0.250 0.174
O 2i 0.910 0.795 0.202
O 2i 0.256 0.915 0.168
Cs has 5 to 8 O at 2.90–3.56 Å (uncounted ones from 3.54); Na has 4 O at 2.26–2.29 Å; Sb has 4 O at 1.87–1.88 Å.
Volume 22.25 Å³/atom. Energy +2.3 meV/atom.
By those neighbours, the Cs polyhedra share corners, edges and faces with one another and form a three-dimensional network; no two Na share an anion; no two Sb share an anion. All the bonds between cations and anions together form a three-dimensional network.

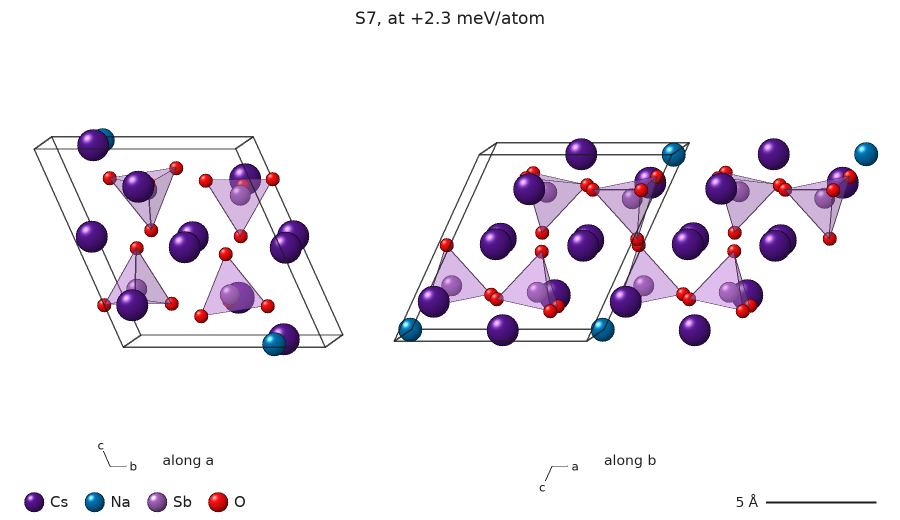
S7, at +2.3 meV/atom, seen along a (left) and along b (right), with its conventional cell outlined. Polyhedra are drawn round Sb, and the bonds of Cs and Na are left out.

S8, with 32 atoms in the cell that was calculated:
P-1; a 8.802, b 9.225, c 10.761, α 114.4, β 113.3, γ 91.3
Cs 2i 0.258 0.505 0.510
Cs 2i 0.747 0.995 0.487
Cs 2i 0.510 0.758 0.014
Cs 2i 0.897 0.120 0.206
Cs 2i 0.688 0.407 0.794
Na 2i 0.996 0.243 0.981
Sb 2i 0.617 0.875 0.743
Sb 2i 0.875 0.633 0.258
O 2i 0.997 0.278 0.530
O 2i 0.062 0.557 0.843
O 2i 0.274 0.909 0.184
O 2i 0.232 0.229 0.163
O 2i 0.536 0.762 0.531
O 2i 0.427 0.878 0.782
O 2i 0.910 0.789 0.197
O 2i 0.646 0.589 0.215
Cs has 5 to 8 O at 2.90–3.52 Å (uncounted ones from 3.51); Na has 4 O at 2.27–2.29 Å; Sb has 4 O at 1.88 Å.
Volume 22.27 Å³/atom. Energy +2.4 meV/atom.
By those neighbours, the Cs polyhedra share corners, edges and faces with one another and form a three-dimensional network; no two Na share an anion; no two Sb share an anion. All the bonds between cations and anions together form a three-dimensional network.

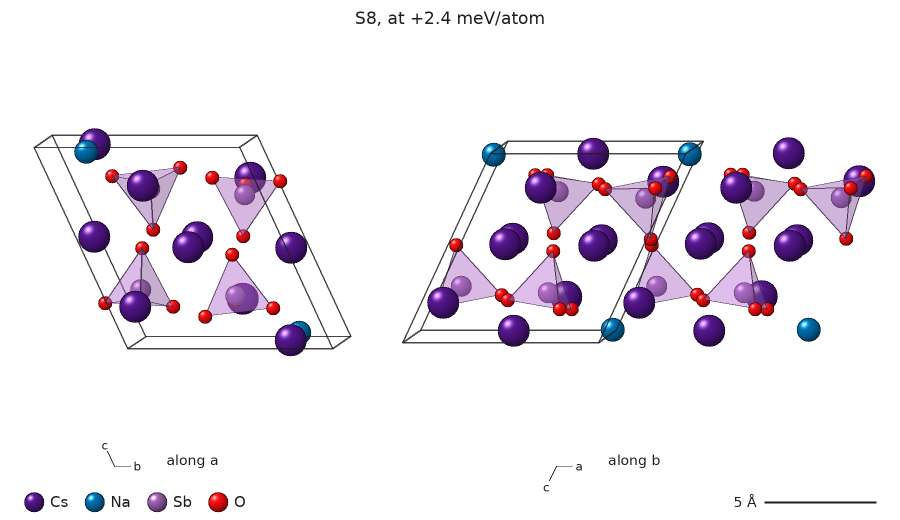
S8, at +2.4 meV/atom, seen along a (left) and along b (right), with its conventional cell outlined. Polyhedra are drawn round Sb, and the bonds of Cs and Na are left out.

S9, with 64 atoms in the cell that was calculated:
Cc; a 12.599, b 12.941, c 17.539, α 90.0, β 90.8, γ 90.0
Cs 4a 0.712 0.241 0.350
Cs 4a 0.265 0.262 0.351
Cs 4a 0.970 0.994 0.147
Cs 4a 0.525 0.005 0.146
Cs 4a 0.247 0.002 0.002
Cs 4a 0.491 0.751 0.003
Cs 4a 0.485 0.747 0.258
Cs 4a 0.246 0.003 0.241
Cs 4a 0.491 0.250 0.993
Cs 4a 0.747 0.999 0.997
Na 4a 0.488 0.249 0.237
Na 4a 0.749 0.002 0.258
Sb 4a 0.741 0.255 0.120
Sb 4a 0.247 0.247 0.119
Sb 4a 0.995 0.002 0.378
Sb 4a 0.492 0.998 0.376
O 4a 0.509 0.015 0.482
O 4a 0.745 0.765 0.013
O 4a 0.733 0.232 0.014
O 4a 0.489 0.483 0.484
O 4a 0.379 0.904 0.362
O 4a 0.109 0.092 0.360
O 4a 0.352 0.849 0.137
O 4a 0.630 0.665 0.144
O 4a 0.510 0.375 0.328
O 4a 0.372 0.177 0.148
O 4a 0.462 0.125 0.329
O 4a 0.767 0.131 0.173
O 4a 0.745 0.876 0.168
O 4a 0.869 0.066 0.344
O 4a 0.614 0.312 0.154
O 4a 0.615 0.942 0.333
Cs has 4 to 9 O at 2.88–3.75 Å (uncounted ones from 3.50); Na has 4 O at 2.26–2.32 Å; Sb has 4 O at 1.88 Å.
Volume 22.34 Å³/atom. Energy +2.6 meV/atom.
By those neighbours, the Cs polyhedra share corners, edges and faces with one another and form a three-dimensional network; no two Na share an anion; no two Sb share an anion. All the bonds between cations and anions together form a three-dimensional network.

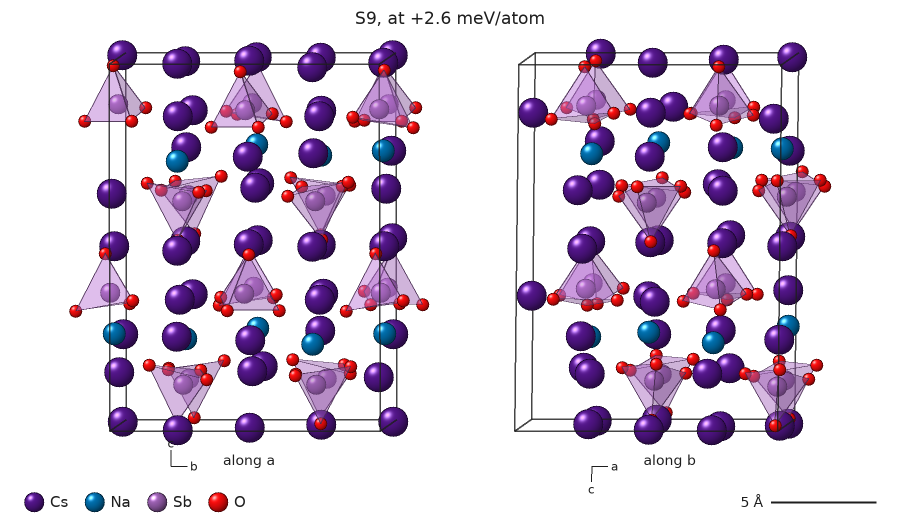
S9, at +2.6 meV/atom, seen along a (left) and along b (right), with its conventional cell outlined. Polyhedra are drawn round Sb, and the bonds of Cs and Na are left out.

S10, with 64 atoms in the cell that was calculated:
P1; a 8.964, b 10.631, c 17.171, α 81.0, β 76.6, γ 66.6
Cs 0.633 0.163 0.530
Cs 0.755 0.270 0.729
Cs 0.763 0.489 0.509
Cs 0.994 0.631 0.886
Cs 0.271 0.250 0.746
Cs 0.237 0.510 0.491
Cs 0.148 0.926 0.759
Cs 0.367 0.837 0.470
Cs 0.898 0.597 0.682
Cs 0.606 0.656 0.059
Cs 0.729 0.750 0.254
Cs 0.006 0.369 0.114
Cs 0.744 0.005 0.009
Cs 0.245 0.729 0.272
Cs 0.493 0.356 0.148
Cs 0.255 0.995 0.991
Cs 0.508 0.643 0.852
Cs 0.103 0.403 0.318
Cs 0.394 0.344 0.941
Cs 0.853 0.073 0.242
Na 0.963 0.885 0.617
Na 0.541 0.868 0.637
Na 0.460 0.132 0.363
Na 0.037 0.115 0.383
Sb 0.859 0.833 0.442
Sb 0.379 0.574 0.668
Sb 0.141 0.166 0.558
Sb 0.633 0.943 0.816
Sb 0.904 0.301 0.914
Sb 0.367 0.057 0.184
Sb 0.096 0.699 0.086
Sb 0.621 0.426 0.332
O 0.479 0.923 0.766
O 0.527 0.591 0.384
O 0.845 0.876 0.751
O 0.636 0.837 0.914
O 0.326 0.053 0.603
O 0.059 0.342 0.596
O 0.972 0.096 0.590
O 0.203 0.171 0.446
O 0.473 0.409 0.616
O 0.798 0.829 0.555
O 0.542 0.649 0.655
O 0.674 0.947 0.398
O 0.203 0.697 0.619
O 0.975 0.124 0.877
O 0.311 0.535 0.777
O 0.028 0.904 0.410
O 0.458 0.350 0.346
O 0.563 0.128 0.835
O 0.689 0.465 0.223
O 0.797 0.303 0.381
O 0.157 0.566 0.171
O 0.024 0.875 0.123
O 0.916 0.682 0.057
O 0.274 0.671 0.999
O 0.436 0.872 0.165
O 0.083 0.318 0.944
O 0.365 0.163 0.086
O 0.723 0.331 0.000
O 0.155 0.124 0.249
O 0.941 0.658 0.404
O 0.522 0.076 0.234
O 0.846 0.433 0.828
Cs has 4 to 9 O at 2.85–3.60 Å (uncounted ones from 3.44); Na has 4 O at 2.25–2.32 Å; Sb has 4 O at 1.87–1.88 Å.
Volume 22.77 Å³/atom. Energy +2.8 meV/atom.
By those neighbours, the Cs polyhedra share corners, edges and faces with one another and form a three-dimensional network; the Na polyhedra share corners with one another and form isolated groups; no two Sb share an anion. All the bonds between cations and anions together form a three-dimensional network.

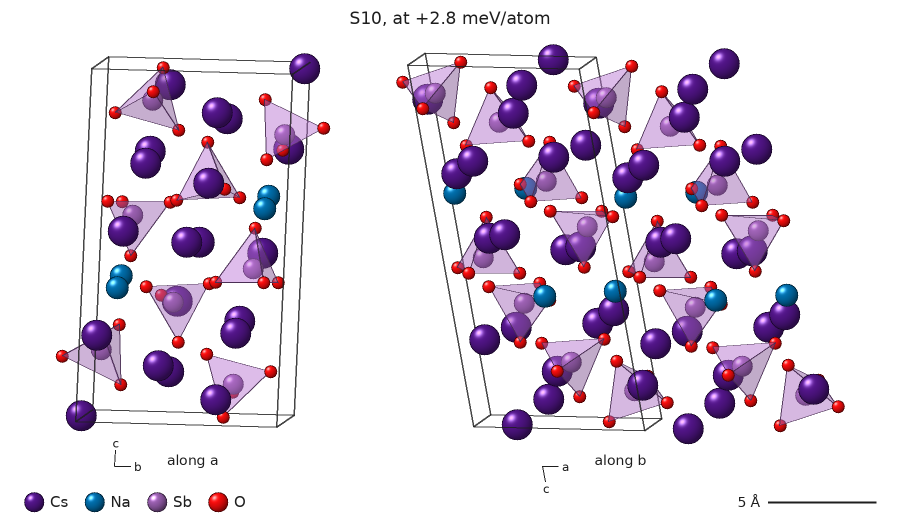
S10, at +2.8 meV/atom, seen along a (left) and along b (right), with its conventional cell outlined. Polyhedra are drawn round Sb, and the bonds of Cs and Na are left out.

S11, with 64 atoms in the cell that was calculated:
P1; a 8.665, b 8.951, c 18.771, α 90.2, β 90.2, γ 90.3
Cs 0.015 0.006 0.985
Cs 0.977 0.502 0.754
Cs 0.521 0.515 0.501
Cs 0.041 0.525 0.996
Cs 0.004 0.021 0.765
Cs 0.307 0.741 0.857
Cs 0.712 0.286 0.893
Cs 0.296 0.238 0.639
Cs 0.685 0.773 0.659
Cs 0.016 0.007 0.508
Cs 0.002 0.518 0.214
Cs 0.502 0.013 0.265
Cs 0.016 0.509 0.537
Cs 0.003 0.021 0.243
Cs 0.498 0.511 0.249
Cs 0.518 0.014 0.485
Cs 0.210 0.728 0.379
Cs 0.809 0.299 0.371
Cs 0.334 0.254 0.091
Cs 0.722 0.789 0.111
Na 0.510 0.049 0.760
Na 0.503 0.477 0.741
Na 0.509 0.978 0.990
Na 0.515 0.551 0.009
Sb 0.732 0.770 0.871
Sb 0.287 0.258 0.879
Sb 0.755 0.254 0.621
Sb 0.242 0.762 0.649
Sb 0.751 0.767 0.363
Sb 0.268 0.259 0.387
Sb 0.777 0.265 0.101
Sb 0.263 0.773 0.129
O 0.025 0.777 0.646
O 0.961 0.238 0.652
O 0.398 0.271 0.794
O 0.621 0.756 0.956
O 0.632 0.095 0.654
O 0.073 0.284 0.869
O 0.696 0.961 0.834
O 0.319 0.785 0.556
O 0.293 0.573 0.685
O 0.757 0.254 0.522
O 0.363 0.404 0.942
O 0.656 0.624 0.808
O 0.319 0.905 0.714
O 0.677 0.438 0.652
O 0.322 0.066 0.917
O 0.946 0.743 0.882
O 0.058 0.789 0.098
O 0.994 0.250 0.104
O 0.479 0.288 0.368
O 0.540 0.738 0.383
O 0.700 0.121 0.037
O 0.152 0.387 0.329
O 0.802 0.968 0.382
O 0.341 0.589 0.098
O 0.261 0.773 0.229
O 0.726 0.454 0.065
O 0.239 0.294 0.485
O 0.779 0.734 0.265
O 0.386 0.932 0.096
O 0.700 0.241 0.194
O 0.218 0.058 0.369
O 0.868 0.638 0.420
Cs has 4 to 8 O at 2.79–3.56 Å (uncounted ones from 3.49); Na has 4 O at 2.24–2.30 Å; Sb has 4 O at 1.87–1.89 Å.
Volume 22.75 Å³/atom. Energy +3.8 meV/atom.
By those neighbours, the Cs polyhedra share corners, edges and faces with one another and form a three-dimensional network; the Na polyhedra share corners with one another and form isolated groups; no two Sb share an anion. All the bonds between cations and anions together form a three-dimensional network.

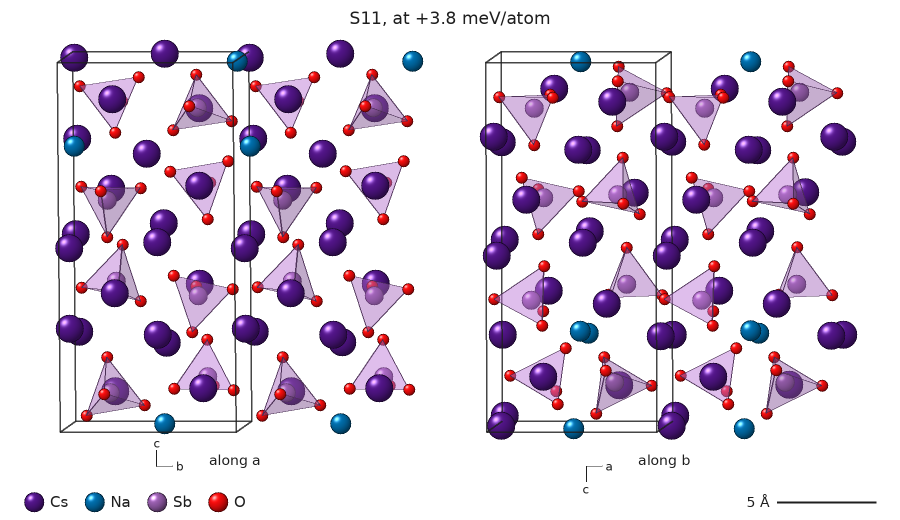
S11, at +3.8 meV/atom, seen along a (left) and along b (right), with its conventional cell outlined. Polyhedra are drawn round Sb, and the bonds of Cs and Na are left out.

S12, with 48 atoms in the cell that was calculated:
P1; a 8.740, b 8.951, c 14.522, α 90.1, β 107.3, γ 90.4
Cs 0.010 0.999 0.007
Cs 0.136 0.499 0.322
Cs 0.006 0.487 0.037
Cs 0.854 0.001 0.664
Cs 0.169 0.995 0.353
Cs 0.377 0.774 0.179
Cs 0.719 0.721 0.820
Cs 0.953 0.711 0.499
Cs 0.501 0.498 0.004
Cs 0.351 0.022 0.670
Cs 0.504 0.994 0.974
Cs 0.331 0.505 0.653
Cs 0.783 0.230 0.195
Cs 0.147 0.287 0.837
Cs 0.531 0.273 0.469
Na 0.848 0.491 0.673
Na 0.671 0.967 0.351
Na 0.653 0.526 0.312
Sb 0.984 0.254 0.495
Sb 0.830 0.755 0.159
Sb 0.186 0.758 0.826
Sb 0.509 0.756 0.496
Sb 0.331 0.244 0.186
Sb 0.680 0.252 0.850
O 0.751 0.757 0.024
O 0.034 0.678 0.716
O 0.292 0.709 0.477
O 0.054 0.776 0.192
O 0.390 0.735 0.811
O 0.579 0.729 0.386
O 0.150 0.965 0.831
O 0.855 0.392 0.409
O 0.735 0.906 0.213
O 0.181 0.672 0.942
O 0.977 0.301 0.620
O 0.781 0.566 0.200
O 0.119 0.228 0.190
O 0.461 0.296 0.808
O 0.905 0.058 0.461
O 0.330 0.211 0.058
O 0.804 0.390 0.806
O 0.197 0.266 0.491
O 0.749 0.256 0.986
O 0.533 0.961 0.525
O 0.408 0.438 0.224
O 0.702 0.055 0.812
O 0.635 0.636 0.595
O 0.456 0.107 0.274
Cs has 4 to 8 O at 2.84–3.57 Å (uncounted ones from 3.47); Na has 4 O at 2.26–2.38 Å; Sb has 4 O at 1.87–1.89 Å.
Volume 22.60 Å³/atom. Energy +3.9 meV/atom.
By those neighbours, the Cs polyhedra share corners, edges and faces with one another and form a three-dimensional network; the Na polyhedra share corners with one another and form isolated groups; no two Sb share an anion. All the bonds between cations and anions together form a three-dimensional network.

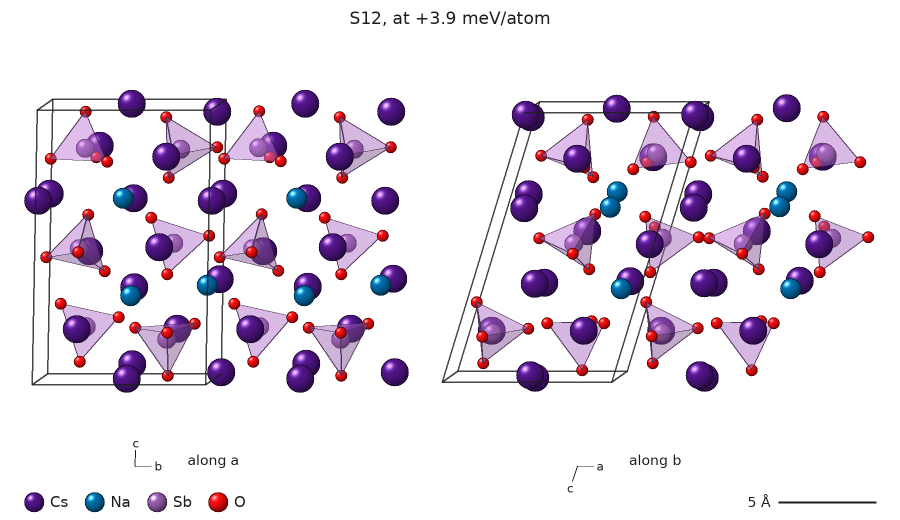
S12, at +3.9 meV/atom, seen along a (left) and along b (right), with its conventional cell outlined. Polyhedra are drawn round Sb, and the bonds of Cs and Na are left out.

S13, with 64 atoms in the cell that was calculated:
P1; a 8.785, b 8.988, c 18.226, α 90.0, β 88.8, γ 89.3
Cs 0.291 0.476 0.634
Cs 0.704 0.504 0.867
Cs 0.707 0.029 0.640
Cs 0.303 0.970 0.848
Cs 0.996 0.242 0.991
Cs 0.510 0.751 0.007
Cs 0.005 0.737 0.739
Cs 0.012 0.244 0.758
Cs 0.004 0.755 0.003
Cs 0.483 0.234 0.983
Cs 0.517 0.728 0.259
Cs 0.301 0.478 0.131
Cs 0.701 0.447 0.384
Cs 0.715 0.035 0.134
Cs 0.290 0.034 0.368
Cs 0.994 0.240 0.508
Cs 0.496 0.749 0.502
Cs 0.007 0.753 0.254
Cs 0.001 0.265 0.253
Cs 0.994 0.763 0.497
Na 0.496 0.269 0.762
Na 0.515 0.716 0.735
Na 0.501 0.255 0.245
Na 0.486 0.234 0.510
Sb 0.261 0.002 0.624
Sb 0.760 0.988 0.867
Sb 0.741 0.509 0.628
Sb 0.237 0.499 0.874
Sb 0.242 0.996 0.117
Sb 0.749 0.994 0.381
Sb 0.772 0.510 0.125
Sb 0.238 0.498 0.384
O 0.024 0.506 0.868
O 0.947 0.455 0.637
O 0.971 0.974 0.853
O 0.048 0.009 0.636
O 0.305 0.308 0.845
O 0.618 0.468 0.711
O 0.724 0.993 0.969
O 0.355 0.151 0.678
O 0.732 0.717 0.618
O 0.321 0.644 0.813
O 0.335 0.814 0.652
O 0.688 0.167 0.826
O 0.661 0.412 0.546
O 0.287 0.525 0.973
O 0.307 0.039 0.525
O 0.662 0.828 0.823
O 0.026 0.473 0.387
O 0.983 0.473 0.126
O 0.958 0.032 0.370
O 0.037 0.031 0.143
O 0.326 0.401 0.302
O 0.679 0.417 0.207
O 0.636 0.074 0.303
O 0.369 0.145 0.154
O 0.740 0.717 0.133
O 0.272 0.704 0.378
O 0.299 0.807 0.151
O 0.731 0.785 0.382
O 0.697 0.445 0.036
O 0.322 0.421 0.471
O 0.259 0.997 0.014
O 0.679 0.073 0.471
Cs has 4 to 9 O at 2.80–3.81 Å (uncounted ones from 3.49); Na has 4 O at 2.25–2.44 Å; Sb has 4 O at 1.87–1.88 Å.
Volume 22.48 Å³/atom. Energy +4.0 meV/atom.
By those neighbours, the Cs polyhedra share corners, edges and faces with one another and form a three-dimensional network; the Na polyhedra share corners with one another and form isolated groups; no two Sb share an anion. All the bonds between cations and anions together form a three-dimensional network.

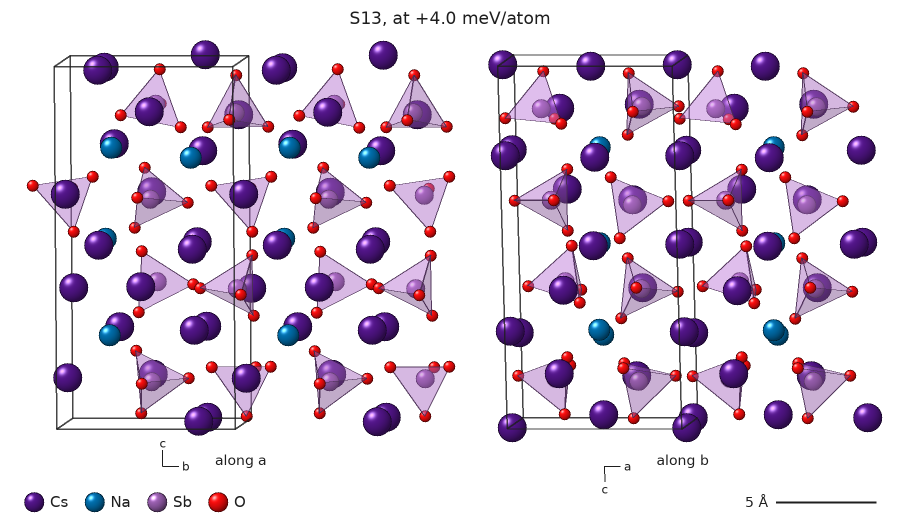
S13, at +4.0 meV/atom, seen along a (left) and along b (right), with its conventional cell outlined. Polyhedra are drawn round Sb, and the bonds of Cs and Na are left out.

S14, with 64 atoms in the cell that was calculated:
P1; a 8.770, b 8.945, c 18.403, α 90.2, β 90.2, γ 90.8
Cs 0.006 0.983 0.997
Cs 0.025 0.497 0.258
Cs 0.521 0.494 0.479
Cs 0.994 0.505 0.006
Cs 0.009 0.998 0.233
Cs 0.492 0.993 0.000
Cs 0.711 0.717 0.137
Cs 0.291 0.279 0.129
Cs 0.722 0.215 0.357
Cs 0.316 0.759 0.354
Cs 0.997 0.002 0.502
Cs 0.982 0.519 0.749
Cs 0.484 0.995 0.757
Cs 0.012 0.503 0.488
Cs 0.988 0.013 0.752
Cs 0.488 0.005 0.507
Cs 0.696 0.734 0.625
Cs 0.285 0.293 0.635
Cs 0.701 0.296 0.882
Cs 0.287 0.703 0.871
Na 0.510 0.024 0.235
Na 0.514 0.471 0.261
Na 0.488 0.508 0.006
Na 0.498 0.509 0.743
Sb 0.265 0.744 0.126
Sb 0.743 0.234 0.122
Sb 0.254 0.240 0.376
Sb 0.771 0.751 0.360
Sb 0.226 0.763 0.623
Sb 0.760 0.252 0.615
Sb 0.242 0.252 0.880
Sb 0.751 0.760 0.879
O 0.985 0.764 0.360
O 0.047 0.219 0.353
O 0.614 0.266 0.202
O 0.317 0.700 0.030
O 0.370 0.083 0.339
O 0.947 0.294 0.138
O 0.328 0.940 0.150
O 0.704 0.785 0.456
O 0.710 0.557 0.332
O 0.269 0.247 0.478
O 0.664 0.335 0.042
O 0.362 0.607 0.187
O 0.692 0.888 0.293
O 0.327 0.425 0.341
O 0.745 0.027 0.106
O 0.052 0.729 0.134
O 0.963 0.731 0.879
O 0.035 0.296 0.868
O 0.635 0.401 0.654
O 0.305 0.707 0.532
O 0.259 0.042 0.879
O 0.964 0.282 0.642
O 0.259 0.970 0.636
O 0.666 0.673 0.962
O 0.664 0.674 0.795
O 0.309 0.328 0.970
O 0.747 0.259 0.513
O 0.314 0.660 0.701
O 0.721 0.967 0.879
O 0.366 0.334 0.806
O 0.700 0.060 0.645
O 0.015 0.727 0.621
Cs has 4 to 9 O at 2.80–3.77 Å (uncounted ones from 3.48); Na has 4 O at 2.25–2.42 Å; Sb has 4 O at 1.87–1.89 Å.
Volume 22.55 Å³/atom. Energy +4.3 meV/atom.
By those neighbours, the Cs polyhedra share corners, edges and faces with one another and form a three-dimensional network; the Na polyhedra share corners with one another and form isolated groups; no two Sb share an anion. All the bonds between cations and anions together form a three-dimensional network.

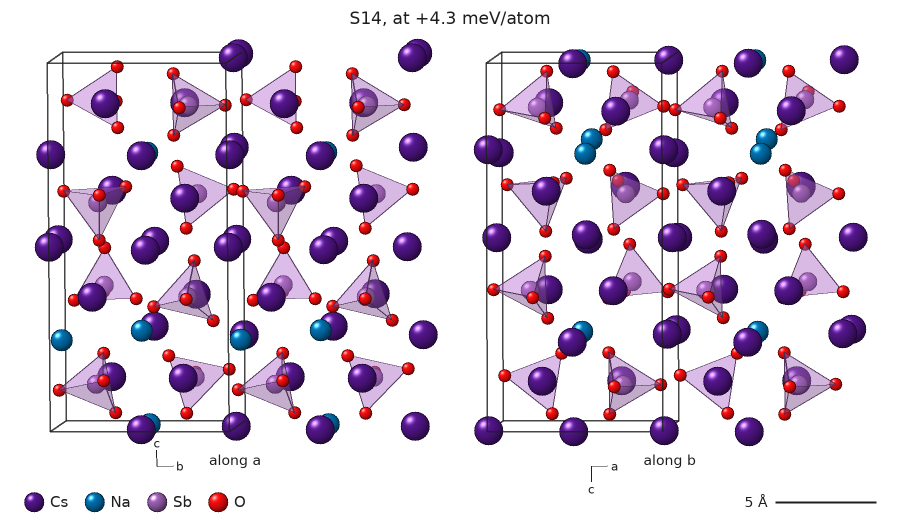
S14, at +4.3 meV/atom, seen along a (left) and along b (right), with its conventional cell outlined. Polyhedra are drawn round Sb, and the bonds of Cs and Na are left out.

S15, with 64 atoms in the cell that was calculated:
P1; a 8.740, b 8.903, c 18.643, α 89.7, β 89.7, γ 90.0
Cs 0.470 0.498 0.619
Cs 0.479 0.489 0.860
Cs 0.690 0.774 0.744
Cs 0.266 0.198 0.741
Cs 0.725 0.297 0.011
Cs 0.307 0.728 0.005
Cs 0.996 0.984 0.613
Cs 0.989 0.500 0.868
Cs 0.517 0.010 0.891
Cs 0.006 0.997 0.883
Cs 0.978 0.480 0.622
Cs 0.704 0.711 0.259
Cs 0.314 0.291 0.274
Cs 0.698 0.216 0.479
Cs 0.289 0.787 0.490
Cs 0.018 0.013 0.129
Cs 0.006 0.506 0.388
Cs 0.526 0.999 0.137
Cs 0.010 0.004 0.359
Cs 0.001 0.514 0.133
Na 0.487 0.994 0.628
Na 0.506 0.505 0.122
Na 0.512 0.534 0.402
Na 0.494 0.977 0.352
Sb 0.775 0.764 0.007
Sb 0.247 0.250 0.996
Sb 0.748 0.248 0.755
Sb 0.219 0.734 0.743
Sb 0.738 0.745 0.495
Sb 0.257 0.241 0.492
Sb 0.747 0.266 0.262
Sb 0.251 0.743 0.253
O 0.308 0.817 0.660
O 0.603 0.106 0.724
O 0.302 0.056 0.028
O 0.755 0.973 0.017
O 0.237 0.524 0.738
O 0.698 0.445 0.727
O 0.339 0.176 0.579
O 0.669 0.851 0.576
O 0.751 0.243 0.856
O 0.313 0.799 0.828
O 0.683 0.705 0.921
O 0.250 0.250 0.895
O 0.943 0.208 0.719
O 0.010 0.782 0.746
O 0.985 0.720 0.001
O 0.048 0.286 0.028
O 0.315 0.943 0.263
O 0.694 0.066 0.285
O 0.334 0.119 0.418
O 0.616 0.792 0.415
O 0.325 0.664 0.166
O 0.648 0.323 0.177
O 0.386 0.396 0.027
O 0.689 0.672 0.088
O 0.680 0.392 0.336
O 0.323 0.626 0.330
O 0.714 0.537 0.507
O 0.315 0.441 0.476
O 0.961 0.277 0.254
O 0.036 0.742 0.254
O 0.946 0.787 0.479
O 0.042 0.230 0.493
Cs has 3 to 8 O at 2.80–3.71 Å (uncounted ones from 3.49); Na has 4 or 5 O at 2.25–2.64 Å; Sb has 4 O at 1.87–1.88 Å.
Volume 22.66 Å³/atom. Energy +4.7 meV/atom.
By those neighbours, the Cs polyhedra share corners, edges and faces with one another and form a three-dimensional network; the Na polyhedra share corners with one another and form isolated groups; no two Sb share an anion. All the bonds between cations and anions together form a three-dimensional network.

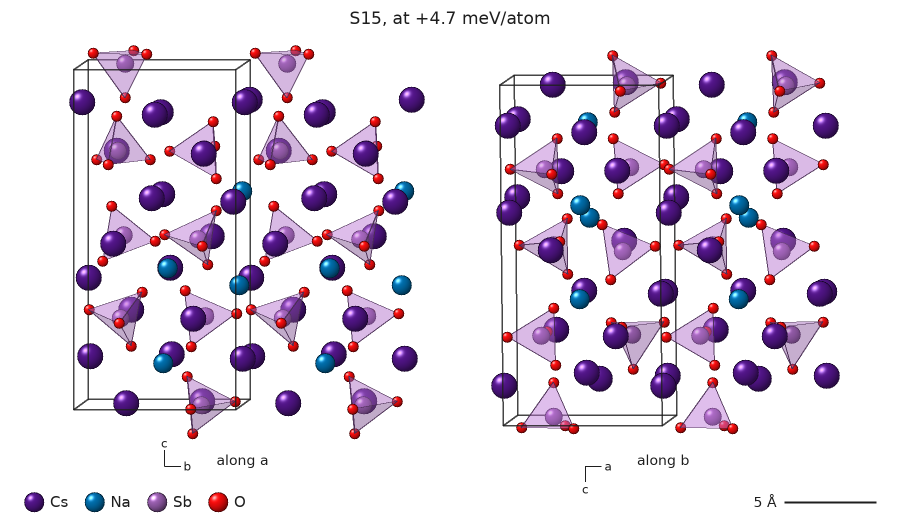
S15, at +4.7 meV/atom, seen along a (left) and along b (right), with its conventional cell outlined. Polyhedra are drawn round Sb, and the bonds of Cs and Na are left out.

S16, with 64 atoms in the cell that was calculated:
P1; a 9.001, b 12.541, c 12.786, α 88.3, β 89.9, γ 89.9
Cs 0.522 0.135 0.658
Cs 0.284 0.883 0.609
Cs 0.263 0.370 0.653
Cs 0.764 0.169 0.893
Cs 0.723 0.107 0.389
Cs 0.004 0.880 0.887
Cs 0.012 0.635 0.631
Cs 0.507 0.628 0.615
Cs 0.511 0.866 0.885
Cs 0.013 0.129 0.634
Cs 0.030 0.883 0.369
Cs 0.264 0.394 0.097
Cs 0.307 0.837 0.152
Cs 0.729 0.662 0.360
Cs 0.730 0.590 0.883
Cs 0.980 0.385 0.378
Cs 0.008 0.123 0.133
Cs 0.494 0.116 0.135
Cs 0.513 0.378 0.376
Cs 0.003 0.624 0.125
Na 0.502 0.889 0.388
Na 0.522 0.598 0.119
Na 0.481 0.372 0.877
Na 0.036 0.382 0.878
Sb 0.766 0.885 0.647
Sb 0.763 0.389 0.631
Sb 0.259 0.114 0.891
Sb 0.241 0.143 0.375
Sb 0.747 0.386 0.121
Sb 0.761 0.871 0.130
Sb 0.259 0.619 0.374
Sb 0.240 0.619 0.880
O 0.035 0.123 0.387
O 0.937 0.391 0.712
O 0.957 0.879 0.589
O 0.090 0.201 0.895
O 0.273 0.243 0.265
O 0.257 0.017 0.005
O 0.729 0.758 0.722
O 0.764 0.505 0.535
O 0.258 0.033 0.770
O 0.758 0.266 0.550
O 0.313 0.197 0.500
O 0.619 0.912 0.544
O 0.680 0.902 0.261
O 0.356 0.744 0.413
O 0.763 0.997 0.742
O 0.332 0.013 0.342
O 0.034 0.638 0.891
O 0.969 0.858 0.142
O 0.923 0.390 0.042
O 0.055 0.644 0.356
O 0.302 0.706 0.766
O 0.279 0.514 0.481
O 0.735 0.257 0.198
O 0.726 0.982 0.032
O 0.344 0.570 0.250
O 0.678 0.743 0.083
O 0.338 0.660 0.001
O 0.583 0.415 0.034
O 0.596 0.395 0.719
O 0.434 0.196 0.893
O 0.744 0.496 0.218
O 0.270 0.472 0.860
Cs has 4 to 8 O at 2.81–3.63 Å (uncounted ones from 3.44); Na has 4 or 5 O at 2.25–2.67 Å; Sb has 4 O at 1.87–1.88 Å.
Volume 22.54 Å³/atom. Energy +4.8 meV/atom.
By those neighbours, the Cs polyhedra share corners, edges and faces with one another and form a three-dimensional network; the Na polyhedra share corners with one another and form isolated groups; no two Sb share an anion. All the bonds between cations and anions together form a three-dimensional network.

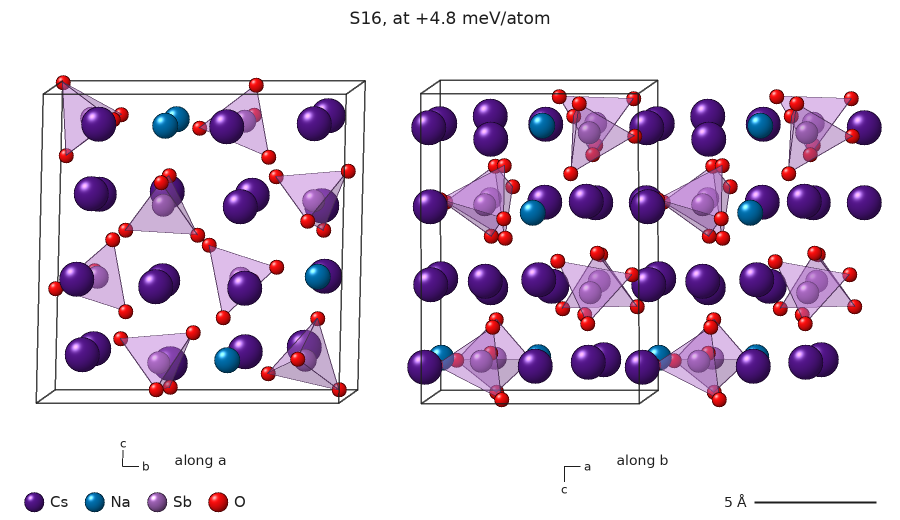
S16, at +4.8 meV/atom, seen along a (left) and along b (right), with its conventional cell outlined. Polyhedra are drawn round Sb, and the bonds of Cs and Na are left out.

S17, with 64 atoms in the cell that was calculated:
P1; a 8.985, b 12.555, c 12.804, α 92.1, β 90.3, γ 90.2
Cs 0.485 0.870 0.651
Cs 0.723 0.122 0.605
Cs 0.749 0.636 0.649
Cs 0.241 0.830 0.883
Cs 0.284 0.897 0.385
Cs 0.004 0.125 0.883
Cs 0.995 0.370 0.629
Cs 0.500 0.377 0.612
Cs 0.492 0.133 0.882
Cs 0.994 0.878 0.626
Cs 0.976 0.120 0.365
Cs 0.731 0.600 0.096
Cs 0.701 0.158 0.148
Cs 0.277 0.342 0.356
Cs 0.279 0.414 0.883
Cs 0.025 0.623 0.371
Cs 0.995 0.873 0.127
Cs 0.508 0.872 0.123
Cs 0.493 0.622 0.374
Cs 0.005 0.376 0.120
Na 0.504 0.115 0.384
Na 0.483 0.389 0.122
Na 0.526 0.636 0.866
Na 0.968 0.619 0.877
Sb 0.242 0.121 0.643
Sb 0.244 0.614 0.626
Sb 0.749 0.890 0.883
Sb 0.762 0.859 0.368
Sb 0.255 0.619 0.117
Sb 0.242 0.126 0.126
Sb 0.750 0.383 0.371
Sb 0.764 0.384 0.877
O 0.968 0.882 0.381
O 0.076 0.608 0.713
O 0.051 0.126 0.584
O 0.914 0.799 0.887
O 0.731 0.756 0.260
O 0.748 0.982 0.001
O 0.276 0.249 0.721
O 0.241 0.499 0.528
O 0.757 0.975 0.765
O 0.241 0.737 0.547
O 0.692 0.805 0.494
O 0.389 0.097 0.541
O 0.323 0.102 0.259
O 0.657 0.256 0.411
O 0.245 0.009 0.737
O 0.668 0.987 0.334
O 0.971 0.368 0.888
O 0.035 0.141 0.137
O 0.071 0.612 0.047
O 0.955 0.360 0.351
O 0.701 0.295 0.764
O 0.731 0.488 0.478
O 0.259 0.736 0.212
O 0.277 0.010 0.033
O 0.659 0.429 0.249
O 0.328 0.250 0.073
O 0.667 0.345 0.999
O 0.410 0.625 0.020
O 0.418 0.609 0.708
O 0.571 0.811 0.876
O 0.285 0.496 0.194
O 0.731 0.530 0.855
Cs has 4 to 8 O at 2.82–3.61 Å (uncounted ones from 3.43); Na has 4 O at 2.23–2.41 Å; Sb has 4 O at 1.87–1.89 Å.
Volume 22.55 Å³/atom. Energy +4.9 meV/atom.
By those neighbours, the Cs polyhedra share corners, edges and faces with one another and form a three-dimensional network; the Na polyhedra share corners with one another and form isolated groups; no two Sb share an anion. All the bonds between cations and anions together form a three-dimensional network.

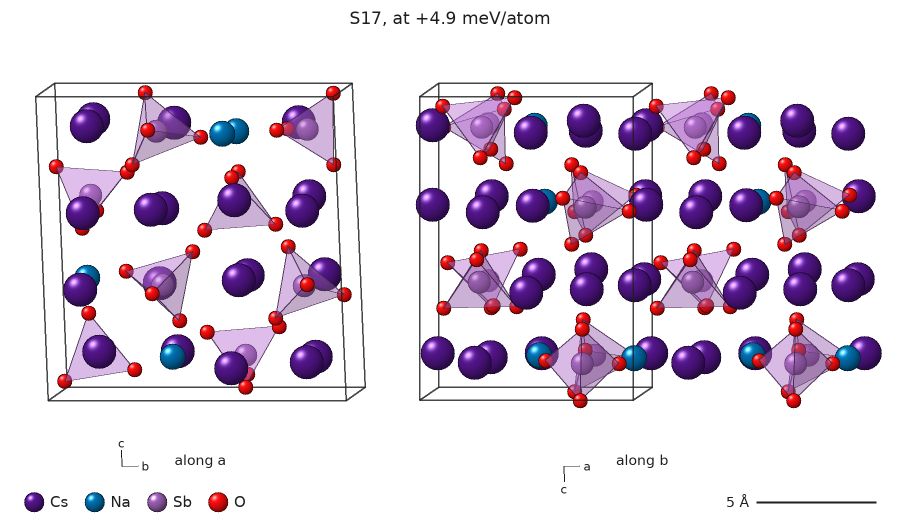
S17, at +4.9 meV/atom, seen along a (left) and along b (right), with its conventional cell outlined. Polyhedra are drawn round Sb, and the bonds of Cs and Na are left out.

S18, with 64 atoms in the cell that was calculated:
P1; a 8.731, b 8.875, c 18.696, α 90.3, β 90.0, γ 90.2
Cs 0.032 0.259 0.243
Cs 0.019 0.261 0.486
Cs 0.810 0.978 0.369
Cs 0.233 0.553 0.368
Cs 0.767 0.450 0.635
Cs 0.192 0.027 0.635
Cs 0.500 0.764 0.241
Cs 0.508 0.248 0.494
Cs 0.982 0.742 0.517
Cs 0.493 0.755 0.509
Cs 0.523 0.270 0.247
Cs 0.796 0.040 0.884
Cs 0.192 0.465 0.902
Cs 0.814 0.543 0.100
Cs 0.204 0.965 0.120
Cs 0.478 0.733 0.756
Cs 0.500 0.248 0.016
Cs 0.970 0.745 0.760
Cs 0.508 0.761 0.989
Cs 0.501 0.239 0.763
Na 0.010 0.755 0.255
Na 0.990 0.249 0.749
Na 0.983 0.214 0.028
Na 0.019 0.794 0.975
Sb 0.722 0.986 0.634
Sb 0.249 0.502 0.622
Sb 0.752 0.501 0.381
Sb 0.279 0.018 0.370
Sb 0.753 0.004 0.124
Sb 0.247 0.519 0.114
Sb 0.755 0.487 0.888
Sb 0.245 0.998 0.880
O 0.188 0.929 0.289
O 0.896 0.645 0.351
O 0.198 0.698 0.651
O 0.740 0.775 0.641
O 0.261 0.228 0.362
O 0.804 0.306 0.351
O 0.160 0.577 0.202
O 0.828 0.903 0.205
O 0.750 0.504 0.482
O 0.189 0.957 0.456
O 0.812 0.048 0.548
O 0.253 0.498 0.521
O 0.555 0.541 0.348
O 0.488 0.971 0.373
O 0.513 0.033 0.632
O 0.445 0.462 0.657
O 0.207 0.790 0.872
O 0.820 0.685 0.909
O 0.178 0.650 0.043
O 0.842 0.926 0.041
O 0.172 0.104 0.801
O 0.839 0.427 0.800
O 0.104 0.360 0.653
O 0.814 0.072 0.715
O 0.827 0.358 0.960
O 0.140 0.057 0.963
O 0.803 0.210 0.127
O 0.185 0.322 0.091
O 0.540 0.482 0.886
O 0.457 0.028 0.889
O 0.539 0.986 0.120
O 0.463 0.526 0.118
Cs has 4 to 8 O at 2.80–3.62 Å (uncounted ones from 3.39); Na has 4 or 5 O at 2.27–2.57 Å; Sb has 4 O at 1.87–1.88 Å.
Volume 22.64 Å³/atom. Energy +4.9 meV/atom.

S99, with 64 atoms in the cell that was calculated:
P-1; a 8.841, b 8.843, c 18.897, α 102.7, β 90.6, γ 90.7
Cs 2i 0.759 0.606 0.234
Cs 2i 0.773 0.369 0.782
Cs 2i 0.740 0.893 0.766
Cs 2i 0.737 0.129 0.235
Cs 2i 0.476 0.321 0.092
Cs 2i 0.050 0.462 0.364
Cs 2i 0.033 0.175 0.912
Cs 2i 0.531 0.119 0.636
Cs 2i 0.275 0.275 0.500
Cs 2i 0.761 0.225 0.474
Na 2i 0.801 0.455 0.010
Na 2i 0.700 0.046 0.991
Sb 2i 0.489 0.205 0.889
Sb 2i 0.010 0.066 0.650
Sb 2i 0.010 0.293 0.112
Sb 2i 0.514 0.412 0.354
O 2i 0.651 0.639 0.077
O 2i 0.050 0.472 0.077
O 2i 0.478 0.212 0.370
O 2i 0.685 0.263 0.925
O 2i 0.812 0.234 0.081
O 2i 0.019 0.344 0.214
O 2i 0.603 0.440 0.585
O 2i 0.470 0.408 0.255
O 2i 0.722 0.457 0.370
O 2i 0.797 0.897 0.383
O 2i 0.489 0.162 0.788
O 2i 0.016 0.111 0.752
O 2i 0.865 0.197 0.623
O 2i 0.150 0.137 0.077
O 2i 0.554 0.977 0.079
O 2i 0.955 0.856 0.616
Cs has 5 to 8 O at 2.82–3.46 Å; Na has 5 O at 2.28–2.61 Å; Sb has 4 O at 1.87–1.89 Å.
Volume 22.51 Å³/atom. Energy +11.1 meV/atom.
By those neighbours, the Cs polyhedra share corners, edges and faces with one another and form a three-dimensional network; the Na polyhedra share edges with one another and form chains; no two Sb share an anion. All the bonds between cations and anions together form a three-dimensional network.

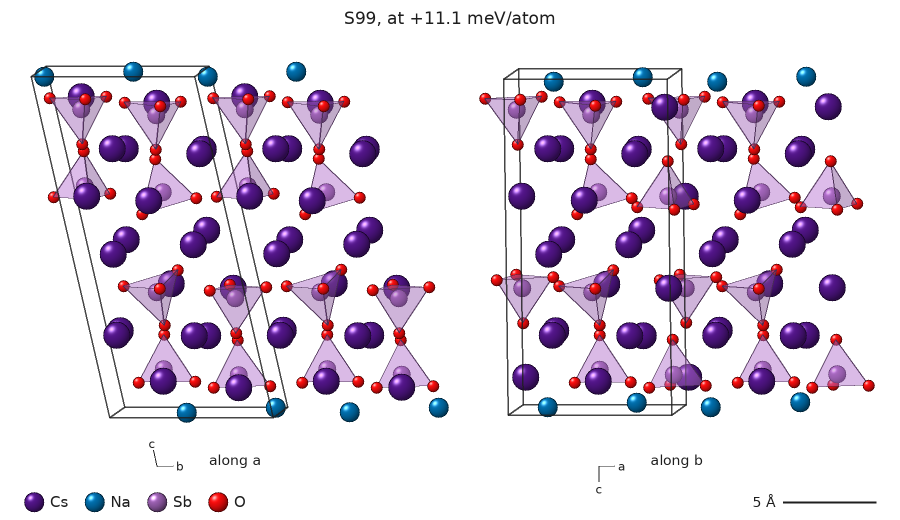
S99, at +11.1 meV/atom, seen along a (left) and along b (right), with its conventional cell outlined. Polyhedra are drawn round Sb, and the bonds of Cs and Na are left out.

S145, with 64 atoms in the cell that was calculated:
P-1; a 8.761, b 9.001, c 18.814, α 77.4, β 89.8, γ 89.8
Cs 2i 0.768 0.884 0.236
Cs 2i 0.769 0.112 0.771
Cs 2i 0.729 0.615 0.772
Cs 2i 0.734 0.387 0.237
Cs 2i 0.508 0.174 0.090
Cs 2i 0.060 0.078 0.367
Cs 2i 0.997 0.325 0.910
Cs 2i 0.759 0.266 0.479
Cs 2i 0.739 0.765 0.480
Cs 2i 0.560 0.420 0.634
Na 2i 0.808 0.990 0.999
Na 2i 0.692 0.505 0.002
Sb 2i 0.501 0.284 0.887
Sb 2i 0.479 0.924 0.648
Sb 2i 0.000 0.215 0.113
Sb 2i 0.018 0.424 0.648
O 2i 0.681 0.821 0.084
O 2i 0.828 0.337 0.083
O 2i 0.732 0.062 0.372
O 2i 0.669 0.161 0.922
O 2i 0.507 0.464 0.922
O 2i 0.927 0.609 0.603
O 2i 0.006 0.165 0.215
O 2i 0.576 0.106 0.603
O 2i 0.495 0.108 0.250
O 2i 0.442 0.248 0.381
O 2i 0.510 0.336 0.785
O 2i 0.989 0.392 0.750
O 2i 0.937 0.256 0.618
O 2i 0.178 0.321 0.078
O 2i 0.008 0.965 0.921
O 2i 0.230 0.434 0.629
Cs has 4 to 9 O at 2.81–3.74 Å (uncounted ones from 3.54); Na has 4 O at 2.23–2.32 Å; Sb has 4 O at 1.87–1.89 Å.
Volume 22.62 Å³/atom. Energy +12.4 meV/atom.
By those neighbours, the Cs polyhedra share corners, edges and faces with one another and form a three-dimensional network; the Na polyhedra share edges with one another and form isolated groups; no two Sb share an anion. All the bonds between cations and anions together form a three-dimensional network.

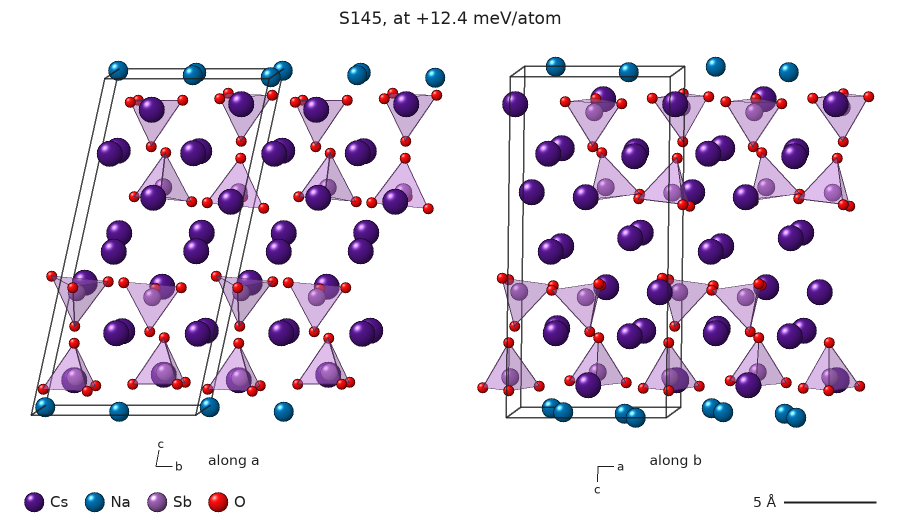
S145, at +12.4 meV/atom, seen along a (left) and along b (right), with its conventional cell outlined. Polyhedra are drawn round Sb, and the bonds of Cs and Na are left out.

S285, with 64 atoms in the cell that was calculated:
P1; a 8.713, b 8.779, c 19.514, α 89.2, β 77.1, γ 87.4
Cs 0.940 0.009 0.001
Cs 0.316 0.015 0.256
Cs 0.810 0.998 0.261
Cs 0.443 0.756 0.606
Cs 0.085 0.997 0.741
Cs 0.528 0.230 0.402
Cs 0.674 0.713 0.145
Cs 0.325 0.194 0.869
Cs 0.432 0.009 0.041
Cs 0.218 0.495 0.514
Cs 0.457 0.503 0.002
Cs 0.820 0.518 0.290
Cs 0.322 0.518 0.269
Cs 0.092 0.493 0.761
Cs 0.876 0.237 0.617
Cs 0.583 0.509 0.739
Cs 0.021 0.801 0.401
Cs 0.068 0.296 0.145
Cs 0.716 0.817 0.858
Cs 0.967 0.507 0.970
Na 0.188 0.009 0.512
Na 0.738 0.015 0.508
Na 0.581 0.004 0.725
Na 0.717 0.475 0.506
Sb 0.523 0.762 0.401
Sb 0.612 0.256 0.149
Sb 0.410 0.226 0.627
Sb 0.273 0.752 0.864
Sb 0.022 0.270 0.393
Sb 0.139 0.764 0.146
Sb 0.912 0.755 0.621
Sb 0.772 0.261 0.861
O 0.233 0.178 0.593
O 0.566 0.067 0.609
O 0.667 0.901 0.419
O 0.627 0.166 0.931
O 0.322 0.806 0.456
O 0.583 0.563 0.424
O 0.670 0.048 0.131
O 0.938 0.915 0.554
O 0.354 0.239 0.725
O 0.404 0.290 0.138
O 0.381 0.822 0.775
O 0.353 0.849 0.932
O 0.054 0.791 0.874
O 0.529 0.769 0.304
O 0.612 0.292 0.244
O 0.099 0.969 0.123
O 0.835 0.584 0.586
O 0.109 0.704 0.641
O 0.052 0.479 0.395
O 0.302 0.538 0.870
O 0.833 0.237 0.459
O 0.193 0.157 0.415
O 0.358 0.721 0.127
O 0.492 0.409 0.589
O 0.775 0.816 0.705
O 0.034 0.630 0.100
O 0.747 0.190 0.773
O 0.979 0.218 0.871
O 0.742 0.476 0.865
O 0.011 0.220 0.301
O 0.065 0.745 0.244
O 0.750 0.385 0.090
Cs has 5 to 9 O at 2.78–3.61 Å (uncounted ones from 3.56); Na has 4 O at 2.23–2.54 Å; Sb has 4 O at 1.87–1.89 Å.
Volume 22.71 Å³/atom. Energy +15.7 meV/atom.
By those neighbours, the Cs polyhedra share corners, edges and faces with one another and form a three-dimensional network; the Na polyhedra share corners with one another and form isolated groups; no two Sb share an anion. All the bonds between cations and anions together form a three-dimensional network.

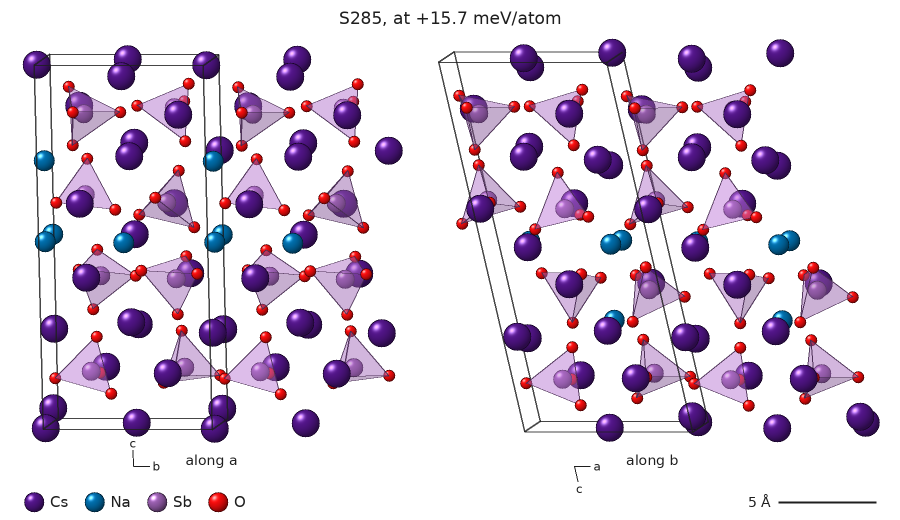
S285, at +15.7 meV/atom, seen along a (left) and along b (right), with its conventional cell outlined. Polyhedra are drawn round Sb, and the bonds of Cs and Na are left out.

